# Charges and bonding: RbMgAuBr4, polymorph S3

The nominal charges in RbMgAuBr4 are Rb +1, Mg +2, Au +1 and Br -1.

It is one ordered structure, in space group P1.

Bader's analysis divides space at the surfaces across which the electron density has no gradient, so that each nucleus has a basin. The basins were found in the density of all electrons, rebuilt from the projector-augmented waves, with the weights of Yu and Trinkle in critic2. The smooth valence density was then added up in them, since a grid can't resolve the cusps at the nuclei.

The cell has 28 atoms, and these vectors in Å, which fix the axes x, y and z and all fractional coordinates: a₁ = (6.7495, 0.0051, 0.0163); a₂ = (-0.0777, 9.8125, 0.0311); a₃ = (-0.4128, -3.6046, 12.6155). The density is that of r²SCAN+rVV10 in VASP at 600 eV, on a 3×2×2 mesh of k-points, and is tabulated on a grid of 120×180×240 points.

```
       N       E                     dE             d eps       ncg     rms          rms(c)
DAV:   1    -0.523358611915E+03   -0.52336E+03   -0.60464E+00  3435   0.181E+01    0.258E+01
DAV:   2    -0.523372087069E+03   -0.13475E-01   -0.88629E-01  3930   0.402E+00    0.207E+01
DAV:   3    -0.523376493840E+03   -0.44068E-02   -0.76261E-01  4230   0.521E+00    0.497E+01
DAV:   4    -0.523317540933E+03    0.58953E-01   -0.40549E-01  3885   0.302E+00    0.746E+00
DAV:   5    -0.523323150775E+03   -0.56098E-02   -0.10367E-01  4695   0.103E+00    0.105E+00
DAV:   6    -0.523323692330E+03   -0.54156E-03   -0.15024E-02  4530   0.383E-01    0.191E+00
DAV:   7    -0.523323257679E+03    0.43465E-03   -0.30764E-03  4665   0.299E-01    0.179E+00
DAV:   8    -0.523323130963E+03    0.12672E-03   -0.10084E-03  4650   0.132E-01    0.159E+00
DAV:   9    -0.523323027344E+03    0.10362E-03   -0.29360E-04  4050   0.960E-02    0.504E-01
DAV:  10    -0.523323027346E+03   -0.17099E-08   -0.14526E-04  3810   0.522E-02    0.409E-02
DAV:  11    -0.523323020242E+03    0.71039E-05   -0.10805E-05  2205   0.251E-02
   1 F= -.52332302E+03 E0= -.52332302E+03  d E =-.449443E-29
```

This is critic2's table, with the atoms in order of atomic number. Volumes are in bohr³, each of 0.14818 Å³. The last column has the valence electrons in each basin, and the columns cp, ncp and mult, which label the sites, aren't used. Nor are Pop and Lap, the sums of the whole density and its Laplacian, which the cusps spoil.

```
* Integrated atomic properties
# Integrable properties 1 to 4
# Id   cp   ncp   Name  Z   mult     Volume            Pop             Lap          electrons
  1    1    1      Mg   12  --   4.19892891E+01  1.02219764E+01 -7.29039773E-02  3.31882769E-01
  2    2    2      Mg   12  --   4.10875579E+01  1.02698933E+01  6.40178141E-01  3.33322987E-01
  3    3    3      Mg   12  --   4.17036981E+01  1.03440569E+01 -2.51194491E-01  3.31011018E-01
  4    4    4      Mg   12  --   4.13016385E+01  1.01851844E+01  2.38673244E-01  3.33274020E-01
  5    5    5      Br   35  --   2.95668281E+02  3.83869611E+01  1.98914236E+00  7.81808539E+00
  6    6    6      Br   35  --   2.29931260E+02  3.40671688E+01 -2.74656190E+00  7.52646583E+00
  7    7    7      Br   35  --   2.41331014E+02  3.47098134E+01 -4.26104661E-02  7.53197054E+00
  8    8    8      Br   35  --   2.32351887E+02  3.45612715E+01  3.27210510E-02  7.49669353E+00
  9    9    9      Br   35  --   2.29524920E+02  3.39434154E+01  2.87476934E-02  7.28495191E+00
  10   10   10     Br   35  --   2.34221773E+02  3.46164763E+01 -5.76108312E-01  7.46214690E+00
  11   11   11     Br   35  --   2.55289226E+02  3.40743885E+01  2.15499098E-01  7.47612528E+00
  12   12   12     Br   35  --   2.63994502E+02  3.41763171E+01 -6.05272626E-03  7.45961291E+00
  13   13   13     Br   35  --   2.44586778E+02  3.75312295E+01  1.66944777E+00  7.84915321E+00
  14   14   14     Br   35  --   2.39862923E+02  3.47094728E+01  4.59412518E-01  7.85140771E+00
  15   15   15     Br   35  --   2.48885716E+02  3.47347325E+01  1.69883614E+00  7.84997183E+00
  16   16   16     Br   35  --   2.40537597E+02  3.51113563E+01  3.57091446E-02  7.84851247E+00
  17   17   17     Br   35  --   2.47929087E+02  3.46792394E+01 -1.80230562E+00  7.82279059E+00
  18   18   18     Br   35  --   2.56636819E+02  3.54250247E+01 -1.21345413E+00  7.82851032E+00
  19   19   19     Br   35  --   2.57444608E+02  3.55220906E+01  3.93973875E-01  7.82658634E+00
  20   20   20     Br   35  --   2.43900504E+02  3.69570396E+01 -4.44789711E-01  7.82623591E+00
  21   21   21     Rb   37  --   1.94975067E+02  3.50555338E+01 -9.39795390E-01  8.14281332E+00
  22   22   22     Rb   37  --   1.88762378E+02  3.47849960E+01  3.67878089E-01  8.14377534E+00
  23   23   23     Rb   37  --   1.87887780E+02  3.51295568E+01  9.36754914E-02  8.14906307E+00
  24   24   24     Rb   37  --   1.90808254E+02  3.53106074E+01  6.36351122E-01  8.14378208E+00
  25   25   25     Au   79  --   1.93823664E+02  7.84650691E+01 -1.16217914E+00  1.88605788E+01
  26   26   26     Au   79  --   1.78202159E+02  8.08586363E+01  1.31733855E+00  1.88452314E+01
  27   27   27     Au   79  --   1.85918990E+02  7.64212748E+01 -8.35940883E-01  1.88097959E+01
  28   28   28     Au   79  --   1.95401912E+02  7.70003535E+01  2.76312455E-01  1.88162488E+01
------------------------------------------------------------------------------------------------
  Sum                            5.64395928E+03  1.05725314E+03 -1.99955608E-11  2.32000000E+02
```

critic2 took 19.4 s, reading the grids included, with 16 threads (Intel(R) Xeon(R) Processor).

The basins hold 232.000 of the cell's 232 valence electrons, and fill 836.35 of its 836.35 Å³. An atom's charge is the valence count that the calculation gives it, less the electrons N in its basin. Its radius is that of a sphere of the basin's volume.

| Site | Atoms | Fractional position | Valence | N | Charge (e) | Volume (Å³) | Radius (Å) |
| --- | --- | --- | --- | --- | --- | --- | --- |
| Rb1 | 1 | 0.311 0.618 0.299 | 9 | 8.143 | +0.857 | 28.89 | 1.90 |
| Rb2 | 1 | 0.730 0.424 0.710 | 9 | 8.144 | +0.856 | 27.97 | 1.88 |
| Rb3 | 1 | 0.916 0.943 0.701 | 9 | 8.149 | +0.851 | 27.84 | 1.88 |
| Rb4 | 1 | 0.561 0.066 0.305 | 9 | 8.144 | +0.856 | 28.27 | 1.89 |
| Mg1 | 1 | 0.878 0.703 0.067 | 2 | 0.332 | +1.668 | 6.22 | 1.14 |
| Mg2 | 1 | 0.377 0.314 0.966 | 2 | 0.333 | +1.667 | 6.09 | 1.13 |
| Mg3 | 1 | 0.352 0.807 0.955 | 2 | 0.331 | +1.669 | 6.18 | 1.14 |
| Mg4 | 1 | 0.863 0.198 0.051 | 2 | 0.333 | +1.667 | 6.12 | 1.13 |
| Au1 | 1 | 0.362 0.111 0.642 | 19 | 18.861 | +0.139 | 28.72 | 1.90 |
| Au2 | 1 | 0.199 0.273 0.503 | 19 | 18.845 | +0.155 | 26.41 | 1.85 |
| Au3 | 1 | 0.961 0.402 0.371 | 19 | 18.810 | +0.190 | 27.55 | 1.87 |
| Au4 | 1 | 0.235 0.664 0.625 | 19 | 18.816 | +0.184 | 28.96 | 1.90 |
| Br1 | 1 | 0.775 0.728 0.255 | 7 | 7.818 | -0.818 | 43.81 | 2.19 |
| Br2 | 1 | 0.229 0.314 0.773 | 7 | 7.527 | -0.527 | 34.07 | 2.01 |
| Br3 | 1 | 0.498 0.758 0.758 | 7 | 7.532 | -0.532 | 35.76 | 2.04 |
| Br4 | 1 | 0.024 0.186 0.234 | 7 | 7.497 | -0.497 | 34.43 | 2.02 |
| Br5 | 1 | 0.936 0.626 0.510 | 7 | 7.285 | -0.285 | 34.01 | 2.01 |
| Br6 | 1 | 0.484 0.408 0.472 | 7 | 7.462 | -0.462 | 34.71 | 2.02 |
| Br7 | 1 | 0.903 0.136 0.519 | 7 | 7.476 | -0.476 | 37.83 | 2.08 |
| Br8 | 1 | 0.481 0.904 0.514 | 7 | 7.460 | -0.460 | 39.12 | 2.11 |
| Br9 | 1 | 0.056 0.439 0.059 | 7 | 7.849 | -0.849 | 36.24 | 2.05 |
| Br10 | 1 | 0.545 0.570 0.970 | 7 | 7.851 | -0.851 | 35.54 | 2.04 |
| Br11 | 1 | 0.186 0.065 0.947 | 7 | 7.850 | -0.850 | 36.88 | 2.06 |
| Br12 | 1 | 0.692 0.937 0.039 | 7 | 7.848 | -0.848 | 35.64 | 2.04 |
| Br13 | 1 | 0.023 0.680 0.874 | 7 | 7.823 | -0.823 | 36.74 | 2.06 |
| Br14 | 1 | 0.549 0.318 0.147 | 7 | 7.829 | -0.829 | 38.03 | 2.09 |
| Br15 | 1 | 0.214 0.837 0.141 | 7 | 7.827 | -0.827 | 38.15 | 2.09 |
| Br16 | 1 | 0.690 0.193 0.871 | 7 | 7.826 | -0.826 | 36.14 | 2.05 |

For an error bar the charges were found again in r²SCAN with lighter settings: 500 eV, a 2×2×1 mesh, a grid of 96×144×192 points and no rVV10.

```
* Integrated atomic properties
# Integrable properties 1 to 4
# Id   cp   ncp   Name  Z   mult     Volume            Pop             Lap          electrons
  1    1    1      Mg   12  --   4.21451230E+01  1.02691938E+01 -6.09214494E-01  3.32512897E-01
  2    2    2      Mg   12  --   4.12491651E+01  1.02393004E+01 -1.21434866E-01  3.34081938E-01
  3    3    3      Mg   12  --   4.18621475E+01  1.02976321E+01 -6.95603846E-02  3.31686296E-01
  4    4    4      Mg   12  --   4.14636459E+01  1.02614650E+01  5.70145355E-01  3.34016410E-01
  5    5    5      Br   35  --   2.95637790E+02  3.46632504E+01 -4.47043171E+00  7.82016289E+00
  6    6    6      Br   35  --   2.29925529E+02  3.46850734E+01 -1.23275099E+00  7.52775015E+00
  7    7    7      Br   35  --   2.41299523E+02  3.42899222E+01 -7.97321157E-01  7.53249405E+00
  8    8    8      Br   35  --   2.32301831E+02  3.51917706E+01 -1.03346505E+00  7.49768481E+00
  9    9    9      Br   35  --   2.29512543E+02  4.24438382E+01  2.99826048E+00  7.28605481E+00
  10   10   10     Br   35  --   2.34281685E+02  3.39252187E+01  1.22140845E-01  7.46482221E+00
  11   11   11     Br   35  --   2.55374068E+02  3.39515620E+01  8.12161218E-01  7.47910751E+00
  12   12   12     Br   35  --   2.64029632E+02  3.59587782E+01  8.66137032E-02  7.46198701E+00
  13   13   13     Br   35  --   2.44451415E+02  3.44908445E+01  9.58553565E-01  7.84811250E+00
  14   14   14     Br   35  --   2.39746697E+02  3.50274245E+01 -9.69738272E-02  7.85090915E+00
  15   15   15     Br   35  --   2.48754196E+02  3.47825856E+01  1.86595497E+00  7.84898665E+00
  16   16   16     Br   35  --   2.40416605E+02  3.43296291E+01 -7.57820803E-02  7.84787389E+00
  17   17   17     Br   35  --   2.47851303E+02  3.57840586E+01  1.20444167E+00  7.82316460E+00
  18   18   18     Br   35  --   2.56560313E+02  3.46349455E+01  4.21629344E-01  7.82838236E+00
  19   19   19     Br   35  --   2.57383553E+02  3.42987169E+01 -2.13981173E-01  7.82673471E+00
  20   20   20     Br   35  --   2.43811034E+02  3.53685617E+01  2.03488241E+00  7.82624276E+00
  21   21   21     Rb   37  --   1.95111119E+02  3.50530835E+01  4.14977141E-01  8.14097103E+00
  22   22   22     Rb   37  --   1.88873572E+02  4.04262469E+01 -1.90190466E+00  8.14170426E+00
  23   23   23     Rb   37  --   1.88007127E+02  3.59587361E+01  3.40216269E-01  8.14697131E+00
  24   24   24     Rb   37  --   1.90905073E+02  3.46101503E+01  1.26340129E-02  8.14197911E+00
  25   25   25     Au   79  --   1.93740215E+02  8.03785738E+01 -8.74735271E-01  1.88590620E+01
  26   26   26     Au   79  --   1.78162393E+02  7.50202734E+01  9.75832338E-01  1.88447806E+01
  27   27   27     Au   79  --   1.85829463E+02  7.77876274E+01 -1.45711706E-01  1.88076412E+01
  28   28   28     Au   79  --   1.95272522E+02  7.37438804E+01 -1.17517596E+00  1.88141233E+01
------------------------------------------------------------------------------------------------
  Sum                            5.64395928E+03  1.05787234E+03 -1.86290983E-11  2.32000000E+02
```

critic2 took 7.7 s, reading the grids included, with 16 threads (Intel(R) Xeon(R) Processor).

Then they were found with those settings in the hybrid HSE06.

```
       N       E                     dE             d eps       ncg     rms          rms(c)
DAV:   1    -0.955950310822E+02   -0.95595E+02   -0.32355E+00  1545   0.191E+01    0.115E+01
DAV:   2    -0.956521075356E+02   -0.57076E-01   -0.38600E-01  1920   0.223E+00    0.108E+01
DAV:   3    -0.956512847072E+02    0.82283E-03   -0.31424E-02  1935   0.102E+00    0.860E+00
DAV:   4    -0.956486384539E+02    0.26463E-02   -0.15395E-02  1830   0.720E-01    0.637E+00
DAV:   5    -0.956483037204E+02    0.33473E-03   -0.43746E-03  1335   0.359E-01    0.486E+00
DAV:   6    -0.956483806850E+02   -0.76965E-04   -0.31447E-03  1170   0.224E-01    0.369E+00
DAV:   7    -0.956484223003E+02   -0.41615E-04   -0.50493E-04   795   0.208E-01    0.285E+00
DAV:   8    -0.956484585330E+02   -0.36233E-04   -0.48822E-04   720   0.154E-01    0.214E+00
DAV:   9    -0.956484947393E+02   -0.36206E-04   -0.30480E-04   720   0.208E-01    0.161E+00
DAV:  10    -0.956485280962E+02   -0.33357E-04   -0.30570E-04   720   0.161E-01    0.122E+00
DAV:  11    -0.956485587280E+02   -0.30632E-04   -0.22644E-04   720   0.174E-01    0.937E-01
DAV:  12    -0.956485839549E+02   -0.25227E-04   -0.18670E-04   720   0.136E-01    0.688E-01
DAV:  13    -0.956486030870E+02   -0.19132E-04   -0.13994E-04   720   0.137E-01    0.522E-01
DAV:  14    -0.956486182187E+02   -0.15132E-04   -0.11237E-04   720   0.108E-01
   1 F= -.95648618E+02 E0= -.95648618E+02  d E =-.525039E-30
```

```
* Integrated atomic properties
# Integrable properties 1 to 4
# Id   cp   ncp   Name  Z   mult     Volume            Pop             Lap          electrons
  1    1    1      Mg   12  --   4.24985141E+01  1.02830313E+01 -5.73986701E-01  3.45615176E-01
  2    2    2      Mg   12  --   4.15788501E+01  1.02528597E+01 -1.51393177E-01  3.46959791E-01
  3    3    3      Mg   12  --   4.21999511E+01  1.03112413E+01 -6.34942502E-02  3.44594897E-01
  4    4    4      Mg   12  --   4.17973411E+01  1.02750474E+01  5.20242748E-01  3.46917464E-01
  5    5    5      Br   35  --   2.95562747E+02  3.46614703E+01 -4.36947810E+00  7.81765928E+00
  6    6    6      Br   35  --   2.30387459E+02  3.46896652E+01 -1.14533456E+00  7.53220619E+00
  7    7    7      Br   35  --   2.41702128E+02  3.42954220E+01 -8.48716305E-01  7.53825048E+00
  8    8    8      Br   35  --   2.32707922E+02  3.51973949E+01 -1.05145102E+00  7.50317173E+00
  9    9    9      Br   35  --   2.30251620E+02  4.24558901E+01  2.92848398E+00  7.29780848E+00
  10   10   10     Br   35  --   2.34963675E+02  3.39341507E+01  1.94190508E-01  7.47353012E+00
  11   11   11     Br   35  --   2.55906406E+02  3.39585954E+01  7.85193967E-01  7.48518139E+00
  12   12   12     Br   35  --   2.64700459E+02  3.59697872E+01  2.53952076E-02  7.47206533E+00
  13   13   13     Br   35  --   2.44320692E+02  3.44851382E+01  7.28087982E-01  7.84292795E+00
  14   14   14     Br   35  --   2.39556784E+02  3.50214904E+01 -1.12725533E-01  7.84525355E+00
  15   15   15     Br   35  --   2.48647927E+02  3.47771469E+01  1.61377114E+00  7.84436303E+00
  16   16   16     Br   35  --   2.40220838E+02  3.43240637E+01 -9.27748317E-02  7.84262000E+00
  17   17   17     Br   35  --   2.47881519E+02  3.57807468E+01  1.30763521E+00  7.82052353E+00
  18   18   18     Br   35  --   2.56565485E+02  3.46301367E+01  4.61884154E-01  7.82426071E+00
  19   19   19     Br   35  --   2.57223278E+02  3.42939686E+01 -1.96514234E-01  7.82179274E+00
  20   20   20     Br   35  --   2.43812554E+02  3.53639354E+01  1.84283738E+00  7.82222564E+00
  21   21   21     Rb   37  --   1.95415034E+02  3.50539927E+01  3.59196755E-01  8.14174996E+00
  22   22   22     Rb   37  --   1.89178257E+02  4.04273528E+01 -1.77846678E+00  8.14287835E+00
  23   23   23     Rb   37  --   1.88329716E+02  3.59592107E+01  3.23729838E-01  8.14782941E+00
  24   24   24     Rb   37  --   1.91147035E+02  3.46111257E+01 -8.65814321E-02  8.14243329E+00
  25   25   25     Au   79  --   1.92330183E+02  8.03603992E+01 -4.51662294E-01  1.88416014E+01
  26   26   26     Au   79  --   1.77136037E+02  7.50085227E+01  9.74341581E-01  1.88333162E+01
  27   27   27     Au   79  --   1.84316890E+02  7.77674123E+01  2.16649777E-03  1.87883234E+01
  28   28   28     Au   79  --   1.93619982E+02  7.37228499E+01 -1.14457774E+00  1.87939408E+01
------------------------------------------------------------------------------------------------
  Sum                            5.64395928E+03  1.05787205E+03 -1.40241152E-11  2.32000000E+02
```

The error bar is the root of the sum of the squares of the two changes in each element's mean. It covers the settings and the choice between these two functionals, and not the choice of how to divide space.

| Element | First run (e) | Lighter settings (e) | HSE06 (e) | ± |
| --- | --- | --- | --- | --- |
| Rb | +0.855 | +0.857 | +0.856 | 0.002 |
| Mg | +1.668 | +1.667 | +1.654 | 0.013 |
| Au | +0.167 | +0.169 | +0.186 | 0.017 |
| Br | -0.672 | -0.673 | -0.674 | 0.001 |

Hirshfeld's rule divides space otherwise. It shares the density at each point among the atoms in proportion to their free, neutral densities, and usually gives smaller charges. Here it was applied to the smooth valence density of the first run.

```
* Integrated atomic properties
# Integrable properties 1 to 4
# Id   cp   ncp   Name  Z   mult     Volume            Pop             Lap          electrons
  1    1    1      Mg   12  --   1.45610627E+02  1.16196047E+01  2.33610552E+00  1.73213507E+00
  2    2    2      Mg   12  --   1.40462900E+02  1.16774954E+01  2.36561502E+00  1.74312470E+00
  3    3    3      Mg   12  --   1.44352519E+02  1.17424820E+01  2.35522870E+00  1.73130970E+00
  4    4    4      Mg   12  --   1.41111036E+02  1.15895219E+01  2.36134150E+00  1.73979229E+00
  5    5    5      Br   35  --   2.26064512E+02  3.78255997E+01 -1.04585712E+00  7.26126119E+00
  6    6    6      Br   35  --   1.91956283E+02  3.36350122E+01 -6.34458948E-01  7.10290395E+00
  7    7    7      Br   35  --   1.98777016E+02  3.42713864E+01 -6.52501034E-01  7.10244374E+00
  8    8    8      Br   35  --   1.94440869E+02  3.41380608E+01 -5.92954154E-01  7.08147982E+00
  9    9    9      Br   35  --   1.97907414E+02  3.36721679E+01 -1.77485531E-01  7.02688455E+00
  10   10   10     Br   35  --   1.99459983E+02  3.43088461E+01 -4.24359750E-01  7.16503916E+00
  11   11   11     Br   35  --   2.10690815E+02  3.37606463E+01 -4.60687336E-01  7.17305183E+00
  12   12   12     Br   35  --   2.15520386E+02  3.38611226E+01 -4.56427797E-01  7.15465980E+00
  13   13   13     Br   35  --   1.86706832E+02  3.67999585E+01 -1.33387320E+00  7.12079033E+00
  14   14   14     Br   35  --   1.83589693E+02  3.39818640E+01 -1.32510005E+00  7.12684346E+00
  15   15   15     Br   35  --   1.89814760E+02  3.40183999E+01 -1.30157876E+00  7.13704076E+00
  16   16   16     Br   35  --   1.83840427E+02  3.43852687E+01 -1.32339028E+00  7.12557562E+00
  17   17   17     Br   35  --   1.94580835E+02  3.40381374E+01 -1.14021490E+00  7.18541817E+00
  18   18   18     Br   35  --   2.01066575E+02  3.47644208E+01 -1.17164342E+00  7.17151135E+00
  19   19   19     Br   35  --   1.97640132E+02  3.48546625E+01 -1.20058776E+00  7.16297193E+00
  20   20   20     Br   35  --   1.91325897E+02  3.62971076E+01 -1.18510681E+00  7.17056236E+00
  21   21   21     Rb   37  --   3.02603632E+02  3.57435810E+01  1.73072160E+00  8.81139205E+00
  22   22   22     Rb   37  --   2.78028089E+02  3.54951909E+01  1.80350643E+00  8.83379419E+00
  23   23   23     Rb   37  --   2.85597093E+02  3.58234605E+01  1.76982610E+00  8.82386774E+00
  24   24   24     Rb   37  --   2.94804767E+02  3.60080331E+01  1.74864206E+00  8.82106326E+00
  25   25   25     Au   79  --   1.89545135E+02  7.84921404E+01 -5.79978279E-01  1.88796038E+01
  26   26   26     Au   79  --   1.76315489E+02  8.09095371E+01 -4.80760378E-01  1.88879949E+01
  27   27   27     Au   79  --   1.86573084E+02  7.64792338E+01 -4.79170563E-01  1.88595325E+01
  28   28   28     Au   79  --   1.95572482E+02  7.70601935E+01 -5.04850861E-01  1.88679519E+01
------------------------------------------------------------------------------------------------
  Sum                            5.64395928E+03  1.05725314E+03  8.58538796E-11  2.32000000E+02
```

critic2 took 40.2 s, reading the grids included, with 16 threads (Intel(R) Xeon(R) Processor).

| Element | Valence | Mean N | Hirshfeld charge (e) | Bader charge (e) |
| --- | --- | --- | --- | --- |
| Rb | 9 | 8.823 | +0.177 | +0.855 |
| Mg | 2 | 1.737 | +0.263 | +1.668 |
| Au | 19 | 18.874 | +0.126 | +0.167 |
| Br | 7 | 7.142 | -0.142 | -0.672 |

The nominal charges are oxidation states that were assumed with the composition, and not calculated, so they need not be this structure's. Against them the mean Bader charges are Rb +0.86 for +1 (86%), Mg +1.67 for +2 (83%), Au +0.17 for +1 (17%) and Br -0.67 for -1 (67%).

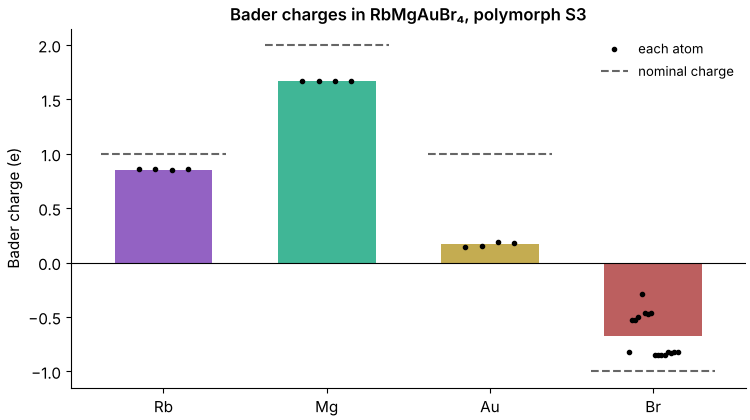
The Bader charge of each atom (dots) and each element's mean (bars), with the assumed nominal charges (dashed).

Neighbours are pairs with no third atom in the sphere that they span, and within 1.2 times either atom's nearest distance, with each distance scaled by the two covalent radii. A contact with under a fifth of the density of the densest one between the same elements is left out, as is one whose line dips twice. Along each pair's straight line the density of all electrons was interpolated, and its least value found. That lies close to the bond critical point of an unbent bond. It is low where closed shells touch, and higher where electrons are shared. Its place divides the distance into two radii.

| Pair | Distance (Å) | In the cell | Least density (e/Å³) | First radius (Å) | Second radius (Å) |
| --- | --- | --- | --- | --- | --- |
| Au1–Br8 | 2.414 | 1 | 0.634 | 1.21 | 1.21 |
| Au3–Br4 | 2.427 | 1 | 0.619 | 1.19 | 1.24 |
| Au4–Br3 | 2.441 | 1 | 0.598 | 1.20 | 1.24 |
| Au2–Br6 | 2.442 | 1 | 0.599 | 1.20 | 1.25 |
| Au2–Br7 | 2.444 | 1 | 0.599 | 1.20 | 1.25 |
| Au4–Br5 | 2.449 | 1 | 0.588 | 1.20 | 1.25 |
| Au1–Br2 | 2.452 | 1 | 0.585 | 1.20 | 1.25 |
| Au3–Br5 | 2.454 | 1 | 0.578 | 1.20 | 1.25 |
| Au2–Au3 | 2.872 | 1 | 0.281 | 1.44 | 1.44 |
| Au1–Au2 | 2.916 | 1 | 0.258 | 1.46 | 1.46 |
| Mg1–Br1 | 2.538 | 1 | 0.216 | 0.94 | 1.60 |
| Mg3–Br15 | 2.579 | 1 | 0.194 | 0.95 | 1.62 |
| Mg3–Br13 | 2.592 | 1 | 0.188 | 0.96 | 1.63 |
| Mg4–Br16 | 2.602 | 1 | 0.183 | 0.96 | 1.64 |
| Mg2–Br14 | 2.608 | 1 | 0.183 | 0.96 | 1.64 |
| Mg2–Br16 | 2.614 | 1 | 0.176 | 0.97 | 1.65 |
| Mg4–Br14 | 2.619 | 1 | 0.178 | 0.97 | 1.65 |
| Mg1–Br15 | 2.639 | 1 | 0.168 | 0.98 | 1.66 |
| Mg4–Br4 | 2.639 | 1 | 0.170 | 0.98 | 1.66 |
| Mg2–Br9 | 2.656 | 1 | 0.161 | 0.98 | 1.67 |
| Mg3–Br12 | 2.675 | 1 | 0.153 | 0.99 | 1.69 |
| Mg4–Br9 | 2.676 | 1 | 0.154 | 0.99 | 1.69 |
| Mg1–Br10 | 2.693 | 1 | 0.147 | 1.00 | 1.70 |
| Mg2–Br2 | 2.696 | 1 | 0.150 | 1.00 | 1.70 |
| Mg1–Br13 | 2.698 | 1 | 0.151 | 1.00 | 1.70 |
| Mg2–Br11 | 2.701 | 1 | 0.146 | 1.00 | 1.70 |
| Mg3–Br3 | 2.716 | 1 | 0.143 | 1.00 | 1.71 |
| Mg3–Br10 | 2.720 | 1 | 0.140 | 1.01 | 1.71 |
| Mg1–Br12 | 2.736 | 1 | 0.134 | 1.01 | 1.72 |
| Mg2–Br10 | 2.737 | 1 | 0.131 | 1.01 | 1.72 |
| Mg4–Br11 | 2.749 | 1 | 0.133 | 1.02 | 1.73 |
| Mg4–Br12 | 2.758 | 1 | 0.125 | 1.02 | 1.74 |
| Mg3–Br11 | 2.809 | 1 | 0.113 | 1.04 | 1.77 |
| Mg1–Br9 | 2.834 | 1 | 0.104 | 1.05 | 1.79 |
| Rb3–Br16 | 3.256 | 1 | 0.097 | 1.56 | 1.69 |
| Rb2–Br13 | 3.406 | 1 | 0.071 | 1.63 | 1.77 |
| Rb1–Br1 | 3.421 | 1 | 0.074 | 1.61 | 1.81 |
| Rb1–Br15 | 3.422 | 1 | 0.072 | 1.64 | 1.78 |
| Rb3–Br5 | 3.430 | 1 | 0.064 | 1.65 | 1.78 |
| Rb3–Br7 | 3.436 | 1 | 0.071 | 1.61 | 1.82 |
| Rb2–Br6 | 3.456 | 1 | 0.069 | 1.62 | 1.83 |
| Rb2–Br7 | 3.467 | 1 | 0.069 | 1.63 | 1.84 |
| Rb4–Br15 | 3.485 | 1 | 0.061 | 1.67 | 1.81 |
| Rb4–Br7 | 3.494 | 1 | 0.062 | 1.64 | 1.85 |
| Rb1–Br14 | 3.507 | 1 | 0.058 | 1.68 | 1.82 |
| Rb2–Br16 | 3.509 | 1 | 0.060 | 1.65 | 1.86 |
| Rb4–Br12 | 3.525 | 1 | 0.059 | 1.66 | 1.87 |
| Rb4–Br6 | 3.530 | 1 | 0.059 | 1.66 | 1.87 |
| Rb4–Br1 | 3.531 | 1 | 0.060 | 1.66 | 1.87 |
| Rb2–Br3 | 3.547 | 1 | 0.057 | 1.67 | 1.88 |
| Rb3–Br3 | 3.548 | 1 | 0.054 | 1.70 | 1.84 |
| Rb1–Br9 | 3.551 | 1 | 0.056 | 1.67 | 1.88 |
| Rb1–Br8 | 3.552 | 1 | 0.052 | 1.70 | 1.85 |
| Rb3–Br11 | 3.563 | 1 | 0.055 | 1.67 | 1.89 |
| Rb4–Br4 | 3.575 | 1 | 0.054 | 1.68 | 1.89 |
| Rb4–Br8 | 3.577 | 1 | 0.054 | 1.68 | 1.90 |
| Rb2–Br10 | 3.596 | 1 | 0.052 | 1.69 | 1.91 |
| Rb1–Br6 | 3.630 | 1 | 0.049 | 1.71 | 1.92 |
| Rb4–Br14 | 3.638 | 1 | 0.046 | 1.71 | 1.93 |
| Rb2–Br2 | 3.686 | 1 | 0.041 | 1.73 | 1.95 |
| Rb3–Br8 | 3.720 | 1 | 0.041 | 1.75 | 1.97 |
| Rb2–Br2 | 3.722 | 1 | 0.041 | 1.75 | 1.97 |
| Rb1–Br5 | 3.793 | 1 | 0.037 | 1.78 | 2.01 |
| Rb1–Br1 | 3.848 | 1 | 0.033 | 1.81 | 2.04 |
| Rb3–Br13 | 3.922 | 1 | 0.028 | 1.84 | 2.08 |
| Rb2–Br5 | 3.962 | 1 | 0.025 | 1.86 | 2.10 |
| Rb4–Br4 | 3.979 | 1 | 0.023 | 1.87 | 2.11 |
| Rb3–Au4 | 3.439 | 1 | 0.076 | 1.65 | 1.79 |
| Rb1–Au3 | 3.483 | 1 | 0.066 | 1.67 | 1.81 |
| Rb3–Au1 | 3.627 | 1 | 0.050 | 1.70 | 1.92 |
| Rb4–Au2 | 3.797 | 1 | 0.038 | 1.78 | 2.01 |
| Rb2–Au1 | 3.833 | 1 | 0.035 | 1.80 | 2.03 |
| Rb4–Au3 | 4.140 | 1 | 0.024 | 1.90 | 2.24 |
| Rb2–Au2 | 4.239 | 1 | 0.025 | 1.91 | 2.33 |
| Rb4–Mg4 | 4.432 | 1 | 0.024 | 1.99 | 2.44 |

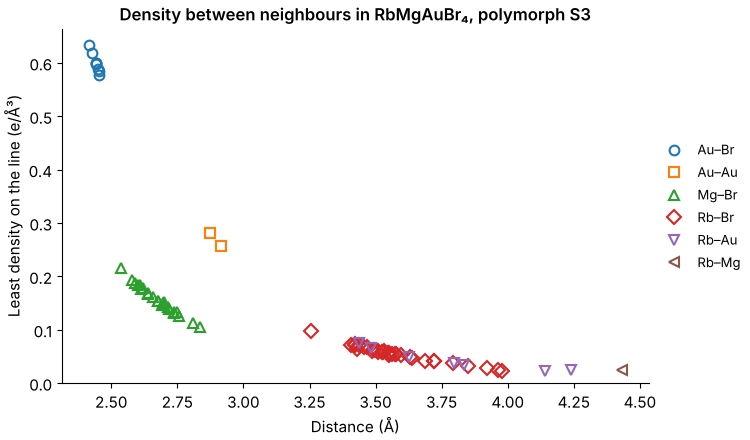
The least electron density on the straight line between each pair of neighbours, against their distance.

This is the density in e/Å³ along the densest contact of each pair of elements, against the share of the way from the first atom to the second.

| Share | Au–Br, 2.41 Å | Au–Au, 2.87 Å | Mg–Br, 2.54 Å | Rb–Br, 3.26 Å | Rb–Au, 3.44 Å | Rb–Mg, 4.43 Å |
| --- | --- | --- | --- | --- | --- | --- |
| 0.15 | 35.8 | 19.2 | 8.97 | 5.32 | 4.36 | 2.28 |
| 0.20 | 13.9 | 8.13 | 2.83 | 2.39 | 2.11 | 0.998 |
| 0.25 | 6.67 | 3.56 | 0.92 | 1.33 | 1.12 | 0.375 |
| 0.30 | 3.17 | 1.62 | 0.365 | 0.679 | 0.539 | 0.134 |
| 0.35 | 1.6 | 0.816 | 0.227 | 0.33 | 0.251 | 0.0523 |
| 0.40 | 0.938 | 0.466 | 0.225 | 0.167 | 0.125 | 0.0285 |
| 0.45 | 0.688 | 0.321 | 0.278 | 0.105 | 0.0806 | 0.0244 |
| 0.50 | 0.634 | 0.281 | 0.367 | 0.1 | 0.08 | 0.0274 |
| 0.55 | 0.695 | 0.321 | 0.5 | 0.139 | 0.114 | 0.0333 |
| 0.60 | 0.845 | 0.468 | 0.696 | 0.228 | 0.193 | 0.0405 |
| 0.65 | 1.08 | 0.823 | 0.965 | 0.391 | 0.358 | 0.0481 |
| 0.70 | 1.44 | 1.65 | 1.34 | 0.67 | 0.737 | 0.056 |
| 0.75 | 2.31 | 3.6 | 2.04 | 1.11 | 1.69 | 0.0688 |
| 0.80 | 6.04 | 8.21 | 4.78 | 1.91 | 4.29 | 0.137 |
| 0.85 | 24.5 | 19.3 | 19.5 | 5.78 | 11.4 | 0.684 |

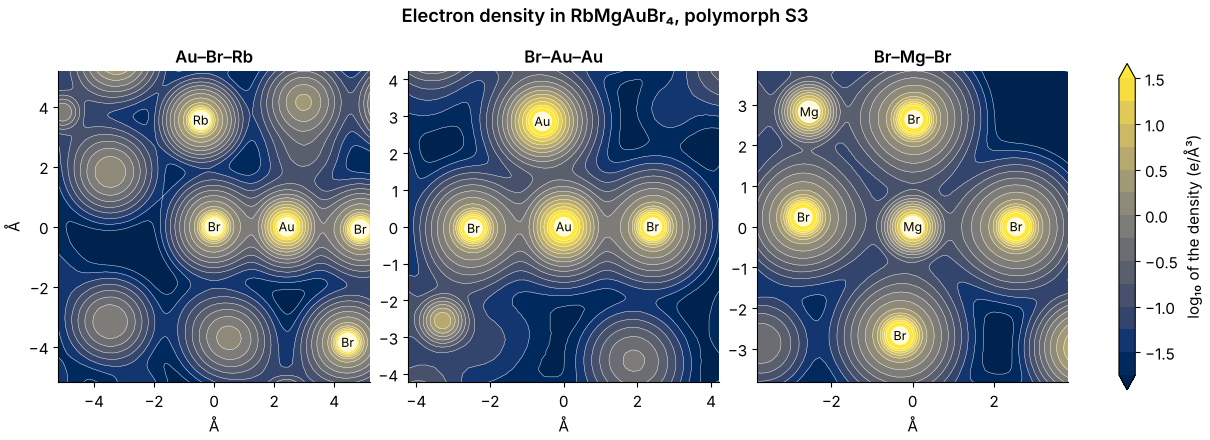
The density of all electrons in planes through Au–Br–Rb, Br–Au–Au and Br–Mg–Br, with contours a quarter of a decade apart. Atoms within 0.35 Å of a plane are labelled.

The electron localisation function, ELF, is near 1 where electrons pair, 0.5 in a uniform gas, and near 0 between closed shells. It was found from the smooth valence orbitals on a grid of 40×60×80 points, so it is only qualitative near a nucleus, and means nothing inside the cores. These are its values along the same lines.

| Share | Au–Br | Au–Au | Mg–Br | Rb–Br | Rb–Au | Rb–Mg |
| --- | --- | --- | --- | --- | --- | --- |
| 0.25 | 0.56 | 0.54 | 0.29 | 0.89 | 0.88 | 0.77 |
| 0.30 | 0.45 | 0.45 | 0.52 | 0.83 | 0.81 | 0.42 |
| 0.35 | 0.32 | 0.37 | 0.69 | 0.63 | 0.56 | 0.06 |
| 0.40 | 0.23 | 0.29 | 0.78 | 0.22 | 0.16 | 0.01 |
| 0.45 | 0.24 | 0.21 | 0.83 | 0.05 | 0.04 | 0.01 |
| 0.50 | 0.40 | 0.18 | 0.85 | 0.07 | 0.06 | 0.02 |
| 0.55 | 0.62 | 0.21 | 0.87 | 0.30 | 0.18 | 0.03 |
| 0.60 | 0.76 | 0.28 | 0.88 | 0.68 | 0.33 | 0.04 |
| 0.65 | 0.81 | 0.38 | 0.88 | 0.83 | 0.39 | 0.05 |
| 0.70 | 0.81 | 0.47 | 0.87 | 0.88 | 0.43 | 0.06 |
| 0.75 | 0.77 | 0.55 | 0.83 | 0.89 | 0.49 | 0.06 |

| Pair | Mean ELF where the density is least |
| --- | --- |
| Au–Br | 0.35 |
| Au–Au | 0.17 |
| Mg–Br | 0.62 |
| Rb–Br | 0.03 |
| Rb–Au | 0.02 |
| Rb–Mg | 0.01 |

Only the outer shell of Mg counts in this ELF, which raises it beside that element even where a bond is ionic. A high value there doesn't show covalent bonding.

Its maxima above 0.6 that lie over 0.45 Å from every nucleus mark bonding pairs, lone pairs, or the closed outer shell of an anion or a cation. One this close to a heavy atom can lie inside its core. In a void with almost no density the function is unreliable. Those over 0.5 Å beyond the nearest atom's covalent radius aren't listed. This is the highest beside each site.

| Nearest site | ELF | Fractional position | Distance (Å) | Next nearest | Its distance (Å) |
| --- | --- | --- | --- | --- | --- |
| Br5 | 0.92 | 0.950 0.683 0.475 | 0.83 | Au3 | 2.73 |
| Br4 | 0.92 | 0.150 0.183 0.238 | 0.85 | Au3 | 2.73 |
| Br3 | 0.91 | 0.550 0.833 0.750 | 0.85 | Rb3 | 2.84 |
| Br2 | 0.91 | 0.100 0.317 0.762 | 0.88 | Rb2 | 2.86 |
| Br8 | 0.91 | 0.600 0.900 0.538 | 0.85 | Au1 | 2.72 |
| Br7 | 0.91 | 0.850 0.117 0.462 | 0.78 | Rb4 | 2.74 |
| Br6 | 0.91 | 0.450 0.450 0.425 | 0.85 | Rb1 | 2.79 |
| Br9 | 0.91 | 0.100 0.467 0.125 | 0.88 | Rb1 | 2.72 |
| Br11 | 0.91 | 0.125 0.033 0.888 | 0.85 | Rb3 | 2.71 |
| Br14 | 0.90 | 0.575 0.400 0.188 | 0.85 | Rb1 | 2.90 |
| Br10 | 0.90 | 0.600 0.533 0.912 | 0.84 | Rb2 | 2.76 |
| Br12 | 0.90 | 0.650 0.967 0.100 | 0.84 | Rb4 | 2.69 |
| Br13 | 0.90 | 0.050 0.600 0.838 | 0.82 | Rb2 | 2.94 |
| Br15 | 0.90 | 0.175 0.917 0.175 | 0.83 | Br4 | 2.76 |
| Br16 | 0.90 | 0.725 0.250 0.838 | 0.83 | Rb2 | 2.70 |
| Rb3 | 0.90 | 0.900 0.917 0.750 | 0.76 | Br16 | 3.12 |
| Br1 | 0.90 | 0.875 0.750 0.300 | 0.87 | Mg1 | 2.97 |
| Rb2 | 0.90 | 0.775 0.417 0.762 | 0.77 | Br16 | 2.98 |
| Rb1 | 0.90 | 0.350 0.633 0.250 | 0.75 | Br15 | 2.90 |
| Rb4 | 0.90 | 0.650 0.033 0.325 | 0.75 | Br7 | 2.95 |
| Au2 | 0.64 | 0.125 0.283 0.500 | 0.51 | Br7 | 2.14 |
| Au1 | 0.64 | 0.325 0.117 0.675 | 0.50 | Br2 | 2.13 |
| Au4 | 0.64 | 0.200 0.683 0.600 | 0.48 | Br5 | 2.09 |
| Au3 | 0.64 | 0.925 0.383 0.338 | 0.49 | Br4 | 2.16 |

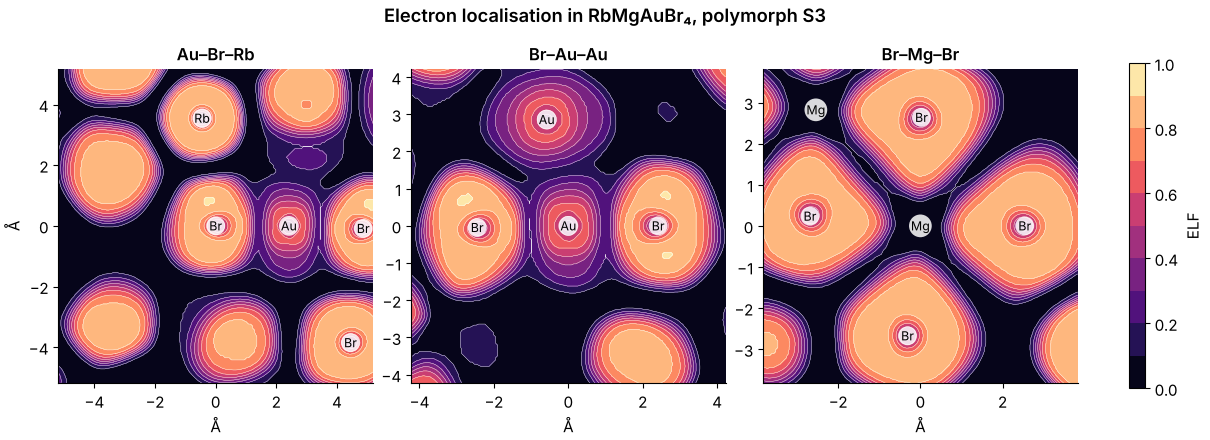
The electron localisation function of the valence electrons in planes through Au–Br–Rb, Br–Au–Au and Br–Mg–Br. Atoms within 0.35 Å of a plane are labelled, and values inside their cores mean nothing. Any specks or ragged edges where the density is low are numerical noise.

VASP averages an electron's electrostatic energy in the smooth density over a small sphere round each nucleus. Between atoms of one element, a lower energy tends to bind the core electrons more tightly. It isn't a core level, which also feels exchange and correlation, and the true shape of the atom's own shells inside its sphere. So calculated core levels can split by more or less. These are VASP's values in eV, with the atoms in order of atomic number.

```
 average (electrostatic) potential at core
       1 -43.4289       2 -43.5874       3 -43.6384       4 -43.6280       5 -67.5508
       6 -68.9751       7 -69.0906       8 -69.0173       9 -69.8381      10 -68.7374
      11 -68.4813      12 -68.5877      13 -68.6524      14 -68.5644      15 -68.6407
      16 -68.6220      17 -68.2934      18 -68.2716      19 -68.2704      20 -68.4909
      21 -59.1283      22 -59.2093      23 -59.3457      24 -59.0140      25 -97.2963
      26 -97.2874      27 -97.4083      28 -97.3319
```

| Site | Energy at the core (eV) | Below the element's mean (eV) | Madelung potential of the Bader charges (V) | Of the nominal charges (V) |
| --- | --- | --- | --- | --- |
| Rb1 | -59.128 | -0.05 | -6.45 | -7.94 |
| Rb2 | -59.209 | +0.03 | -6.07 | -6.91 |
| Rb3 | -59.346 | +0.17 | -5.96 | -7.03 |
| Rb4 | -59.014 | -0.16 | -6.49 | -8.13 |
| Mg1 | -43.429 | -0.14 | -12.76 | -16.01 |
| Mg2 | -43.587 | +0.02 | -12.15 | -15.09 |
| Mg3 | -43.638 | +0.07 | -12.40 | -15.66 |
| Mg4 | -43.628 | +0.06 | -12.14 | -15.34 |
| Au1 | -97.296 | -0.03 | -2.40 | -7.22 |
| Au2 | -97.287 | -0.04 | -2.84 | -6.67 |
| Au3 | -97.408 | +0.08 | -2.81 | -8.01 |
| Au4 | -97.332 | 0.00 | -2.61 | -8.30 |
| Br1 | -67.551 | -1.08 | +5.91 | +6.32 |
| Br2 | -68.975 | +0.34 | +4.50 | +9.44 |
| Br3 | -69.091 | +0.46 | +4.44 | +8.22 |
| Br4 | -69.017 | +0.39 | +4.10 | +8.31 |
| Br5 | -69.838 | +1.21 | +1.30 | +7.35 |
| Br6 | -68.737 | +0.11 | +2.47 | +7.87 |
| Br7 | -68.481 | -0.15 | +2.46 | +7.35 |
| Br8 | -68.588 | -0.04 | +2.03 | +6.07 |
| Br9 | -68.652 | +0.02 | +9.20 | +10.44 |
| Br10 | -68.564 | -0.07 | +9.13 | +10.18 |
| Br11 | -68.641 | +0.01 | +9.11 | +10.34 |
| Br12 | -68.622 | -0.01 | +9.06 | +9.85 |
| Br13 | -68.293 | -0.34 | +7.94 | +9.29 |
| Br14 | -68.272 | -0.36 | +8.09 | +9.38 |
| Br15 | -68.270 | -0.36 | +7.94 | +8.68 |
| Br16 | -68.491 | -0.14 | +8.56 | +10.30 |

The Madelung potentials are Ewald sums over point charges at the other nuclei. A higher one binds electrons more tightly, but it leaves out the atom's own charge and the shapes of its neighbours, so it need not follow small shifts. Their energy, E = ½ Σ qV, is -3.19 eV per atom with the Bader charges and -5.78 with the nominal ones.
